# Charges and bonding: Sm4Au3Br11, polymorph S6

The nominal charges in Sm4Au3Br11 are Sm +2, Au +1 and Br -1.

It is one ordered structure, in space group P-1.

Bader's analysis divides space at the surfaces across which the electron density has no gradient, so that each nucleus has a basin. The basins were found in the density of all electrons, rebuilt from the projector-augmented waves, with the weights of Yu and Trinkle in critic2. The smooth valence density was then added up in them, since a grid can't resolve the cusps at the nuclei.

The cell has 36 atoms, and these vectors in Å, which fix the axes x, y and z and all fractional coordinates: a₁ = (7.4449, 0.0000, 0.0000); a₂ = (-1.3638, 8.0828, 0.0000); a₃ = (-2.4807, -2.9498, 18.0940). The density is that of r²SCAN+rVV10 in VASP at 600 eV, on a 5×4×2 mesh of k-points, and is tabulated on a grid of 108×120×270 points. No Hubbard U is added. The spins are in the lowest collinear order that was found for a cell of 36 atoms, with opposed sublattices.

```
       N       E                     dE             d eps       ncg     rms          rms(c)
DAV:   1    -0.932072372887E+03   -0.93207E+03   -0.28700E-03 42195   0.967E-02    0.825E-01
DAV:   2    -0.932076635340E+03   -0.42625E-02   -0.29944E-02 36435   0.545E-01    0.264E+00
DAV:   3    -0.932069291234E+03    0.73441E-02   -0.11645E-02 34110   0.409E-01    0.463E-01
DAV:   4    -0.932071745335E+03   -0.24541E-02   -0.10212E-03 32145   0.141E-01    0.130E-01
DAV:   5    -0.932071926394E+03   -0.18106E-03   -0.14043E-04 32745   0.561E-02    0.746E-02
DAV:   6    -0.932071939475E+03   -0.13081E-04   -0.22523E-05 19530   0.278E-02    0.110E-01
DAV:   7    -0.932071936743E+03    0.27315E-05   -0.72183E-06 18075   0.183E-02
   1 F= -.93207194E+03 E0= -.93197166E+03  d E =-.200559E+00  mag=    21.2871
```

This is critic2's table, with the atoms in order of atomic number. Volumes are in bohr³, each of 0.14818 Å³. The last column has the valence electrons in each basin, and the columns cp, ncp and mult, which label the sites, aren't used. Nor are Pop and Lap, the sums of the whole density and its Laplacian, which the cusps spoil.

```
* Integrated atomic properties
# Integrable properties 1 to 4
# Id   cp   ncp   Name  Z   mult     Volume            Pop             Lap          electrons
  1    1    1      Br   35  --   2.71388426E+02  3.43388633E+01 -1.82235202E+00  7.68798603E+00
  2    2    2      Br   35  --   2.74229757E+02  3.41498498E+01 -3.04330034E+00  7.68336008E+00
  3    3    3      Br   35  --   2.07125300E+02  3.40746349E+01 -8.40432280E-01  7.51290262E+00
  4    4    3      Br   35  --   2.07125323E+02  3.40746389E+01 -8.44100357E-01  7.51290838E+00
  5    5    4      Br   35  --   2.17346161E+02  3.80969920E+01  2.03487360E+00  7.50267170E+00
  6    6    4      Br   35  --   2.17347594E+02  3.80970280E+01  2.03839015E+00  7.50271730E+00
  7    7    5      Br   35  --   2.39064004E+02  3.41877990E+01  1.71390558E+00  7.61901452E+00
  8    8    5      Br   35  --   2.39064046E+02  3.41877825E+01  1.71324820E+00  7.61895953E+00
  9    9    6      Br   35  --   2.20377913E+02  4.15760457E+01  5.11850717E+01  7.62399558E+00
  10   10   6      Br   35  --   2.20377587E+02  4.15760438E+01  5.12972361E+01  7.62395323E+00
  11   11   7      Br   35  --   2.24427134E+02  3.43806726E+01 -3.38479517E+00  7.67309243E+00
  12   12   7      Br   35  --   2.24427571E+02  3.43806993E+01 -3.38449781E+00  7.67313997E+00
  13   13   8      Br   35  --   2.50887511E+02  3.43959952E+01  1.07543351E+00  7.70249078E+00
  14   14   9      Br   35  --   2.69405277E+02  3.66778601E+01 -2.44025704E+01  7.66324331E+00
  15   15   10     Br   35  --   2.55154172E+02  3.47108130E+01 -1.38120138E+00  7.69387593E+00
  16   16   11     Br   35  --   2.59686230E+02  3.42138750E+01 -1.54055675E+00  7.66143226E+00
  17   17   1      Br   35  --   2.71383192E+02  3.43387586E+01 -1.80970623E+00  7.68787648E+00
  18   18   2      Br   35  --   2.74232742E+02  3.41499075E+01 -3.04938790E+00  7.68336875E+00
  19   19   10     Br   35  --   2.55152392E+02  3.47106984E+01 -1.37785182E+00  7.69379748E+00
  20   20   11     Br   35  --   2.59687939E+02  3.42139674E+01 -1.54730477E+00  7.66146971E+00
  21   21   8      Br   35  --   2.50895918E+02  3.43961923E+01  1.08776018E+00  7.70265866E+00
  22   22   9      Br   35  --   2.69409316E+02  3.66779345E+01 -2.44027143E+01  7.66330766E+00
  23   23   12     Sm   62  --   1.30026165E+02  3.84621090E+02 -1.62598435E+01  1.41648513E+01
  24   24   12     Sm   62  --   1.30026597E+02  3.84619532E+02 -1.61093960E+01  1.41648220E+01
  25   25   13     Sm   62  --   1.31432503E+02  5.76089634E+01  1.30776251E+00  1.41645622E+01
  26   26   13     Sm   62  --   1.31435120E+02  5.76115752E+01  1.34795577E+00  1.41646458E+01
  27   27   14     Sm   62  --   1.27826173E+02  5.73652087E+01 -1.78588106E+00  1.42392657E+01
  28   28   15     Sm   62  --   1.25238296E+02  5.74310990E+01 -6.92219741E-01  1.42589517E+01
  29   29   15     Sm   62  --   1.25234199E+02  5.74293430E+01 -6.91179821E-01  1.42587090E+01
  30   30   14     Sm   62  --   1.27822052E+02  5.73645584E+01 -1.78140758E+00  1.42391312E+01
  31   31   16     Au   79  --   1.60418507E+02  7.74276095E+01 -6.68313077E-01  1.91005885E+01
  32   32   17     Au   79  --   1.49375560E+02  7.56769940E+01 -1.30502113E+00  1.91100976E+01
  33   33   18     Au   79  --   1.60479665E+02  7.35319830E+01 -3.51250652E-01  1.89377362E+01
  34   34   16     Au   79  --   1.60417901E+02  7.74275684E+01 -6.71980600E-01  1.91005817E+01
  35   35   17     Au   79  --   1.49375608E+02  7.56769920E+01 -1.30309498E+00  1.91100951E+01
  36   36   18     Au   79  --   1.60479731E+02  7.35320054E+01 -3.51277718E-01  1.89377397E+01
------------------------------------------------------------------------------------------------
  Sum                            7.34778358E+03  2.34893157E+03 -3.03713499E-10  3.96000000E+02
```

critic2 took 8.3 s, reading the grids included, with 16 threads (AMD EPYC).

The basins hold 396.000 of the cell's 396 valence electrons, and fill 1088.83 of its 1088.83 Å³. An atom's charge is the valence count that the calculation gives it, less the electrons N in its basin. Its radius is that of a sphere of the basin's volume.

The moments are sums of VASP's spin density in soft-edged spheres round the atoms, as large as can be without overlapping (radii Sm 1.30 Å). They miss the spin between the spheres, so they can lie below VASP's projected moments.

| Site | Atoms | Fractional position | Valence | N | Charge (e) | Volume (Å³) | Radius (Å) | Moment in a sphere (μB) |
| --- | --- | --- | --- | --- | --- | --- | --- | --- |
| Sm1 | 2 | 0.518 0.842 0.885 | 16 | 14.165 | +1.835 | 19.27 | 1.66 | +5.32, +5.32 |
| Sm2 | 2 | 0.480 0.661 0.124 | 16 | 14.165 | +1.835 | 19.48 | 1.67 | +5.34, +5.34 |
| Sm3 | 2 | 0.616 0.025 0.635 | 16 | 14.239 | +1.761 | 18.94 | 1.65 | +5.43, -5.43 |
| Sm4 | 2 | 0.645 0.536 0.649 | 16 | 14.259 | +1.741 | 18.56 | 1.64 | +5.40, -5.40 |
| Au1 | 2 | 0.682 0.689 0.492 | 19 | 19.101 | -0.101 | 23.77 | 1.78 | 0.00, 0.00 |
| Au2 | 2 | 0.675 0.364 0.484 | 19 | 19.110 | -0.110 | 22.14 | 1.74 | 0.00, 0.00 |
| Au3 | 2 | 0.024 0.435 0.561 | 19 | 18.938 | +0.062 | 23.78 | 1.78 | 0.00, 0.00 |
| Br1 | 2 | 0.698 0.650 0.991 | 7 | 7.688 | -0.688 | 40.22 | 2.13 | -0.04, -0.04 |
| Br2 | 2 | 0.706 0.154 0.988 | 7 | 7.683 | -0.683 | 40.64 | 2.13 | -0.04, -0.04 |
| Br3 | 2 | 0.735 0.031 0.484 | 7 | 7.513 | -0.513 | 30.69 | 1.94 | 0.00, 0.00 |
| Br4 | 2 | 0.926 0.323 0.674 | 7 | 7.503 | -0.503 | 32.21 | 1.97 | -0.02, +0.02 |
| Br5 | 2 | 0.088 0.167 0.350 | 7 | 7.619 | -0.619 | 35.43 | 2.04 | +0.03, -0.03 |
| Br6 | 2 | 0.622 0.251 0.319 | 7 | 7.624 | -0.624 | 32.66 | 1.98 | +0.02, -0.03 |
| Br7 | 2 | 0.394 0.266 0.690 | 7 | 7.673 | -0.673 | 33.26 | 1.99 | -0.03, +0.02 |
| Br8 | 2 | 0.732 0.090 0.802 | 7 | 7.703 | -0.703 | 37.18 | 2.07 | -0.03, -0.01 |
| Br9 | 2 | 0.758 0.967 0.160 | 7 | 7.663 | -0.663 | 39.92 | 2.12 | -0.04, -0.04 |
| Br10 | 2 | 0.249 0.388 0.189 | 7 | 7.694 | -0.694 | 37.81 | 2.08 | -0.01, -0.03 |
| Br11 | 2 | 0.246 0.540 0.839 | 7 | 7.661 | -0.661 | 38.48 | 2.09 | -0.04, -0.04 |

For an error bar the charges were found again in r²SCAN with lighter settings: 500 eV, a 3×3×2 mesh, a grid of 90×100×240 points and no rVV10.

```
* Integrated atomic properties
# Integrable properties 1 to 4
# Id   cp   ncp   Name  Z   mult     Volume            Pop             Lap          electrons
  1    1    1      Br   35  --   2.71471970E+02  4.89632431E+01  9.80787820E-02  7.68797991E+00
  2    2    2      Br   35  --   2.74315317E+02  3.40774473E+01 -3.53340723E+00  7.68324804E+00
  3    3    3      Br   35  --   2.07209394E+02  3.89657000E+01 -4.71906783E+00  7.51990183E+00
  4    4    3      Br   35  --   2.07210947E+02  3.89657454E+01 -4.71988666E+00  7.51993902E+00
  5    5    4      Br   35  --   2.17339974E+02  3.40588781E+01 -5.03121315E-01  7.50574367E+00
  6    6    4      Br   35  --   2.17334696E+02  3.40588030E+01 -5.00866617E-01  7.50573789E+00
  7    7    5      Br   35  --   2.38780749E+02  3.55199314E+01  4.19289455E-01  7.61677116E+00
  8    8    5      Br   35  --   2.38780354E+02  3.55198788E+01  4.16729562E-01  7.61668521E+00
  9    9    6      Br   35  --   2.20504394E+02  3.44191271E+01 -6.91931213E-01  7.62567683E+00
  10   10   6      Br   35  --   2.20504139E+02  3.44191424E+01 -6.89319439E-01  7.62565931E+00
  11   11   7      Br   35  --   2.24474023E+02  3.40172694E+01  5.48741991E-01  7.67246423E+00
  12   12   7      Br   35  --   2.24472914E+02  3.40172948E+01  5.49984826E-01  7.67249900E+00
  13   13   8      Br   35  --   2.50826049E+02  3.46713798E+01 -1.20903340E+00  7.70346690E+00
  14   14   9      Br   35  --   2.69077370E+02  3.40808488E+01 -3.68595559E-01  7.66175195E+00
  15   15   10     Br   35  --   2.55051502E+02  3.40518301E+01  4.97538535E+00  7.69450515E+00
  16   16   11     Br   35  --   2.59439847E+02  3.52040944E+01  2.36497616E+00  7.66062879E+00
  17   17   1      Br   35  --   2.71463405E+02  4.89630854E+01  1.16465314E-01  7.68780711E+00
  18   18   2      Br   35  --   2.74317616E+02  3.40774639E+01 -3.53223379E+00  7.68326394E+00
  19   19   10     Br   35  --   2.55044456E+02  3.40516587E+01  4.97442900E+00  7.69433810E+00
  20   20   11     Br   35  --   2.59442766E+02  3.52041402E+01  2.36488260E+00  7.66069572E+00
  21   21   8      Br   35  --   2.50834267E+02  3.46715126E+01 -1.20730272E+00  7.70361291E+00
  22   22   9      Br   35  --   2.69084246E+02  3.40809683E+01 -3.77154903E-01  7.66186376E+00
  23   23   12     Sm   62  --   1.30187421E+02  5.58397332E+01  1.64963558E-02  1.41614987E+01
  24   24   12     Sm   62  --   1.30188793E+02  5.58403103E+01  1.66983938E-02  1.41615540E+01
  25   25   13     Sm   62  --   1.31689438E+02  6.01326101E+01 -8.00660988E-01  1.41620788E+01
  26   26   13     Sm   62  --   1.31690522E+02  6.01322730E+01 -8.15521064E-01  1.41621461E+01
  27   27   14     Sm   62  --   1.27998208E+02  5.45938488E+01  1.58220073E+00  1.42336548E+01
  28   28   15     Sm   62  --   1.25543204E+02  5.87059273E+01  9.89557246E-01  1.42566139E+01
  29   29   15     Sm   62  --   1.25542835E+02  5.87054857E+01  9.91190510E-01  1.42564972E+01
  30   30   14     Sm   62  --   1.27993567E+02  5.45920843E+01  1.57982484E+00  1.42334804E+01
  31   31   16     Au   79  --   1.60086545E+02  7.68228253E+01 -5.13384664E+00  1.90935977E+01
  32   32   17     Au   79  --   1.49151118E+02  7.32203025E+01  6.05624260E+00  1.91103566E+01
  33   33   18     Au   79  --   1.60746246E+02  7.18704134E+01 -9.12164782E-02  1.89501475E+01
  34   34   16     Au   79  --   1.60086025E+02  7.68228319E+01 -5.13254949E+00  1.90935893E+01
  35   35   17     Au   79  --   1.49153525E+02  7.32203855E+01  6.05575647E+00  1.91104046E+01
  36   36   18     Au   79  --   1.60745738E+02  7.18702817E+01 -9.12148421E-02  1.89501418E+01
------------------------------------------------------------------------------------------------
  Sum                            7.34778358E+03  1.69842876E+03  1.11879256E-11  3.96000002E+02
```

critic2 took 8.0 s, reading the grids included, with 16 threads (Intel(R) Xeon(R) Processor).

The error bar is the size of the change in each element's mean. It covers the settings, but neither the functional nor the choice of how to divide space.

| Element | First run (e) | Lighter settings (e) | ± |
| --- | --- | --- | --- |
| Sm | +1.793 | +1.797 | 0.003 |
| Au | -0.049 | -0.051 | 0.002 |
| Br | -0.639 | -0.639 | 0.001 |

Hirshfeld's rule divides space otherwise. It shares the density at each point among the atoms in proportion to their free, neutral densities, and usually gives smaller charges. Here it was applied to the smooth valence density of the first run.

```
* Integrated atomic properties
# Integrable properties 1 to 4
# Id   cp   ncp   Name  Z   mult     Volume            Pop             Lap          electrons
  1    1    1      Br   35  --   2.15768349E+02  3.37973550E+01 -1.06008303E+00  7.16227356E+00
  2    2    2      Br   35  --   2.17536184E+02  3.35972701E+01 -1.04167670E+00  7.14740272E+00
  3    3    3      Br   35  --   1.80029205E+02  3.36664469E+01 -6.87123395E-01  7.11840123E+00
  4    4    3      Br   35  --   1.80029205E+02  3.36664418E+01 -6.87139622E-01  7.11839697E+00
  5    5    4      Br   35  --   1.87150946E+02  3.76699473E+01 -6.88227502E-01  7.09082602E+00
  6    6    4      Br   35  --   1.87150946E+02  3.76699612E+01 -6.88277355E-01  7.09085026E+00
  7    7    5      Br   35  --   2.02620689E+02  3.37267379E+01 -8.63963595E-01  7.17243405E+00
  8    8    5      Br   35  --   2.02620689E+02  3.37267436E+01 -8.63930633E-01  7.17240134E+00
  9    9    6      Br   35  --   1.84047186E+02  4.10719915E+01 -9.68724082E-01  7.13553152E+00
  10   10   6      Br   35  --   1.84047186E+02  4.10720033E+01 -9.68698934E-01  7.13550453E+00
  11   11   7      Br   35  --   1.85481969E+02  3.38476610E+01 -1.05320517E+00  7.15645787E+00
  12   12   7      Br   35  --   1.85481969E+02  3.38476707E+01 -1.05326027E+00  7.15648790E+00
  13   13   8      Br   35  --   2.00214287E+02  3.38472965E+01 -1.08841990E+00  7.16945447E+00
  14   14   9      Br   35  --   2.23523288E+02  3.62050323E+01 -8.64684626E-01  7.20423110E+00
  15   15   10     Br   35  --   2.02642258E+02  3.41545891E+01 -1.09673117E+00  7.15424500E+00
  16   16   11     Br   35  --   2.15576393E+02  3.37403699E+01 -8.59644280E-01  7.20210144E+00
  17   17   1      Br   35  --   2.15768349E+02  3.37972894E+01 -1.06003672E+00  7.16220545E+00
  18   18   2      Br   35  --   2.17536184E+02  3.35973370E+01 -1.04166683E+00  7.14742234E+00
  19   19   10     Br   35  --   2.02642258E+02  3.41544903E+01 -1.09660388E+00  7.15418339E+00
  20   20   11     Br   35  --   2.15576393E+02  3.37404624E+01 -8.59654548E-01  7.20214095E+00
  21   21   8      Br   35  --   2.00214287E+02  3.38474494E+01 -1.08855961E+00  7.16957792E+00
  22   22   9      Br   35  --   2.23523288E+02  3.62050926E+01 -8.64667162E-01  7.20427911E+00
  23   23   12     Sm   62  --   2.71408054E+02  3.86071969E+02  2.46758035E+00  1.55727525E+01
  24   24   12     Sm   62  --   2.71408054E+02  3.86070420E+02  2.46765943E+00  1.55727336E+01
  25   25   13     Sm   62  --   2.73726650E+02  5.90580926E+01  3.07584989E+00  1.55716173E+01
  26   26   13     Sm   62  --   2.73726650E+02  5.90606642E+01  3.07563035E+00  1.55716731E+01
  27   27   14     Sm   62  --   2.35424277E+02  5.88324363E+01  3.08330234E+00  1.56636710E+01
  28   28   15     Sm   62  --   2.25021392E+02  5.89152688E+01  3.24393437E+00  1.57034782E+01
  29   29   15     Sm   62  --   2.25021392E+02  5.89135803E+01  3.24411868E+00  1.57033069E+01
  30   30   14     Sm   62  --   2.35424277E+02  5.88318341E+01  3.08342797E+00  1.56635898E+01
  31   31   16     Au   79  --   1.52436141E+02  7.72524452E+01 -6.52599159E-01  1.89263563E+01
  32   32   17     Au   79  --   1.41198384E+02  7.54967797E+01 -6.48115708E-01  1.89310256E+01
  33   33   18     Au   79  --   1.60086138E+02  7.35146173E+01 -2.97549531E-01  1.89178023E+01
  34   34   16     Au   79  --   1.52436141E+02  7.72524124E+01 -6.52585729E-01  1.89263578E+01
  35   35   17     Au   79  --   1.41198384E+02  7.54967811E+01 -6.48110860E-01  1.89310252E+01
  36   36   18     Au   79  --   1.60086138E+02  7.35146331E+01 -2.97563372E-01  1.89178014E+01
------------------------------------------------------------------------------------------------
  Sum                            7.34778358E+03  2.34893157E+03 -1.17479643E-09  3.96000000E+02
```

critic2 took 13.5 s, reading the grids included, with 16 threads (AMD EPYC).

| Element | Valence | Mean N | Hirshfeld charge (e) | Bader charge (e) |
| --- | --- | --- | --- | --- |
| Sm | 16 | 15.628 | +0.372 | +1.793 |
| Au | 19 | 18.925 | +0.075 | -0.049 |
| Br | 7 | 7.156 | -0.156 | -0.639 |

The nominal charges are oxidation states that were assumed with the composition, and not calculated, so they need not be this structure's. Against them the mean Bader charges are Sm +1.79 for +2 (90%), Au -0.05 for +1 (the opposite sign) and Br -0.64 for -1 (64%).

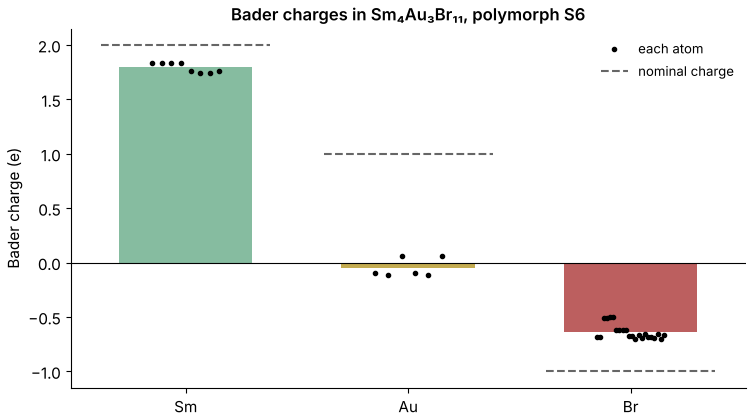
The Bader charge of each atom (dots) and each element's mean (bars), with the assumed nominal charges (dashed).

Neighbours are pairs with no third atom in the sphere that they span, and within 1.2 times either atom's nearest distance, with each distance scaled by the two covalent radii. A contact with under a fifth of the density of the densest one between the same elements is left out, as is one whose line dips twice. Along each pair's straight line the density of all electrons was interpolated, and its least value found. That lies close to the bond critical point of an unbent bond. It is low where closed shells touch, and higher where electrons are shared. Its place divides the distance into two radii.

| Pair | Distance (Å) | In the cell | Least density (e/Å³) | First radius (Å) | Second radius (Å) |
| --- | --- | --- | --- | --- | --- |
| Au3–Au3 | 2.619 | 1 | 0.481 | 1.31 | 1.31 |
| Au1–Au2 | 2.639 | 2 | 0.458 | 1.32 | 1.32 |
| Au2–Au3 | 2.723 | 2 | 0.375 | 1.36 | 1.36 |
| Au1–Au2 | 2.724 | 2 | 0.387 | 1.36 | 1.36 |
| Au1–Au3 | 2.795 | 2 | 0.326 | 1.40 | 1.40 |
| Au2–Au3 | 2.838 | 2 | 0.309 | 1.42 | 1.42 |
| Au3–Br4 | 2.553 | 2 | 0.479 | 1.25 | 1.30 |
| Au1–Br3 | 2.791 | 2 | 0.300 | 1.37 | 1.42 |
| Au2–Br3 | 2.841 | 2 | 0.272 | 1.39 | 1.45 |
| Sm4–Br5 | 2.873 | 2 | 0.269 | 1.38 | 1.49 |
| Sm1–Br11 | 2.874 | 2 | 0.274 | 1.38 | 1.49 |
| Sm1–Br9 | 2.890 | 2 | 0.268 | 1.39 | 1.50 |
| Sm2–Br11 | 2.894 | 2 | 0.265 | 1.39 | 1.50 |
| Sm4–Br7 | 2.899 | 2 | 0.254 | 1.39 | 1.51 |
| Sm2–Br9 | 2.910 | 2 | 0.258 | 1.40 | 1.51 |
| Sm3–Br5 | 2.919 | 2 | 0.246 | 1.40 | 1.52 |
| Sm4–Br6 | 2.923 | 2 | 0.245 | 1.40 | 1.52 |
| Sm3–Br6 | 2.933 | 2 | 0.240 | 1.41 | 1.53 |
| Sm3–Br7 | 2.940 | 2 | 0.236 | 1.41 | 1.53 |
| Sm4–Br10 | 2.944 | 2 | 0.240 | 1.41 | 1.53 |
| Sm4–Br4 | 2.972 | 2 | 0.222 | 1.43 | 1.55 |
| Sm1–Br2 | 2.976 | 2 | 0.221 | 1.43 | 1.55 |
| Sm1–Br1 | 2.993 | 2 | 0.217 | 1.44 | 1.56 |
| Sm3–Br4 | 3.006 | 2 | 0.205 | 1.44 | 1.56 |
| Sm3–Br3 | 3.038 | 2 | 0.190 | 1.46 | 1.58 |
| Sm2–Br2 | 3.040 | 2 | 0.194 | 1.43 | 1.61 |
| Sm3–Br8 | 3.041 | 2 | 0.196 | 1.46 | 1.58 |
| Sm1–Br2 | 3.062 | 2 | 0.184 | 1.47 | 1.59 |
| Sm1–Br10 | 3.072 | 2 | 0.178 | 1.47 | 1.60 |
| Sm2–Br1 | 3.073 | 2 | 0.184 | 1.48 | 1.60 |
| Sm2–Br10 | 3.073 | 2 | 0.179 | 1.48 | 1.60 |
| Sm1–Br8 | 3.077 | 2 | 0.177 | 1.48 | 1.60 |
| Sm2–Br8 | 3.078 | 2 | 0.179 | 1.48 | 1.60 |
| Sm3–Br3 | 3.111 | 2 | 0.163 | 1.49 | 1.62 |
| Sm2–Br1 | 3.113 | 2 | 0.167 | 1.46 | 1.65 |
| Sm2–Br7 | 3.394 | 2 | 0.087 | 1.60 | 1.80 |
| Sm4–Au2 | 3.243 | 2 | 0.140 | 1.52 | 1.72 |
| Sm4–Au1 | 3.340 | 2 | 0.113 | 1.57 | 1.77 |
| Sm4–Au1 | 3.414 | 2 | 0.101 | 1.60 | 1.81 |
| Sm4–Au2 | 3.463 | 2 | 0.090 | 1.63 | 1.84 |
| Sm4–Au3 | 3.603 | 2 | 0.076 | 1.69 | 1.91 |
| Sm3–Au1 | 3.695 | 2 | 0.063 | 1.74 | 1.96 |
| Sm3–Au2 | 3.768 | 2 | 0.058 | 1.77 | 2.00 |
| Sm3–Sm4 | 4.093 | 2 | 0.061 | 2.05 | 2.05 |
| Sm1–Sm2 | 4.100 | 2 | 0.058 | 2.05 | 2.05 |
| Sm3–Sm4 | 4.127 | 2 | 0.054 | 2.06 | 2.06 |

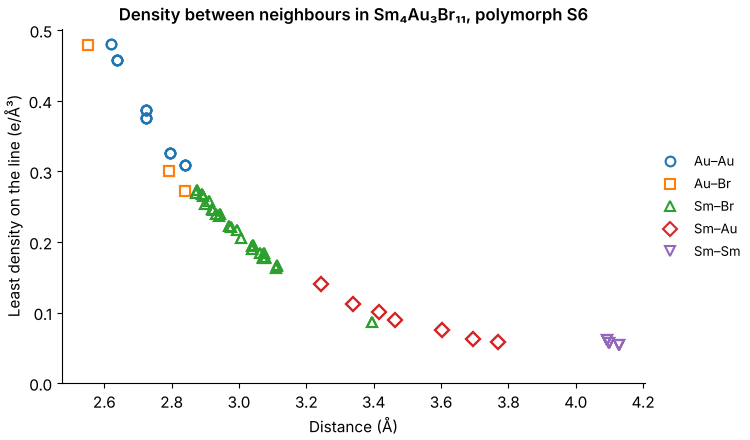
The least electron density on the straight line between each pair of neighbours, against their distance.

This is the density in e/Å³ along the densest contact of each pair of elements, against the share of the way from the first atom to the second.

| Share | Au–Au, 2.62 Å | Au–Br, 2.55 Å | Sm–Br, 2.87 Å | Sm–Au, 3.24 Å | Sm–Sm, 4.09 Å |
| --- | --- | --- | --- | --- | --- |
| 0.15 | 26.2 | 28.9 | 18.4 | 10.9 | 5.01 |
| 0.20 | 10.9 | 11.9 | 5.33 | 3.81 | 1.89 |
| 0.25 | 4.99 | 5.61 | 2.66 | 1.86 | 0.687 |
| 0.30 | 2.34 | 2.6 | 1.42 | 0.869 | 0.249 |
| 0.35 | 1.21 | 1.28 | 0.743 | 0.403 | 0.111 |
| 0.40 | 0.728 | 0.732 | 0.415 | 0.209 | 0.0721 |
| 0.45 | 0.533 | 0.521 | 0.291 | 0.145 | 0.0623 |
| 0.50 | 0.481 | 0.48 | 0.28 | 0.147 | 0.0606 |
| 0.55 | 0.533 | 0.539 | 0.344 | 0.194 | 0.0624 |
| 0.60 | 0.728 | 0.686 | 0.476 | 0.294 | 0.0722 |
| 0.65 | 1.21 | 0.924 | 0.695 | 0.503 | 0.111 |
| 0.70 | 2.34 | 1.28 | 1.02 | 0.98 | 0.249 |
| 0.75 | 4.99 | 1.97 | 1.51 | 2.17 | 0.685 |
| 0.80 | 10.9 | 4.62 | 2.82 | 5.34 | 1.88 |
| 0.85 | 26.2 | 19 | 10.7 | 13.5 | 4.96 |

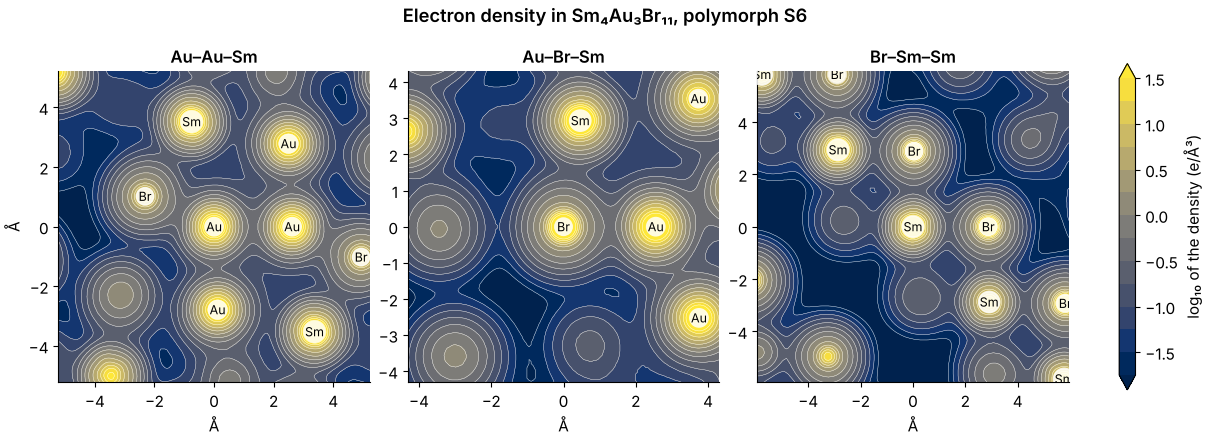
The density of all electrons in planes through Au–Au–Sm, Au–Br–Sm and Br–Sm–Sm, with contours a quarter of a decade apart. Atoms within 0.35 Å of a plane are labelled.

The electron localisation function, ELF, is near 1 where electrons pair, 0.5 in a uniform gas, and near 0 between closed shells. It was found from the smooth valence orbitals, as the mean of the two spins', on a grid of 48×50×112 points, so it is only qualitative near a nucleus, and means nothing inside the cores. These are its values along the same lines.

| Share | Au–Au | Au–Br | Sm–Br | Sm–Au | Sm–Sm |
| --- | --- | --- | --- | --- | --- |
| 0.25 | 0.55 | 0.58 | 0.78 | 0.76 | 0.63 |
| 0.30 | 0.45 | 0.47 | 0.71 | 0.65 | 0.24 |
| 0.35 | 0.35 | 0.33 | 0.54 | 0.39 | 0.06 |
| 0.40 | 0.29 | 0.22 | 0.27 | 0.14 | 0.04 |
| 0.45 | 0.29 | 0.20 | 0.16 | 0.08 | 0.05 |
| 0.50 | 0.31 | 0.32 | 0.26 | 0.15 | 0.06 |
| 0.55 | 0.29 | 0.54 | 0.55 | 0.30 | 0.05 |
| 0.60 | 0.29 | 0.73 | 0.77 | 0.39 | 0.04 |
| 0.65 | 0.35 | 0.82 | 0.85 | 0.41 | 0.05 |
| 0.70 | 0.45 | 0.84 | 0.87 | 0.44 | 0.23 |
| 0.75 | 0.55 | 0.81 | 0.86 | 0.51 | 0.62 |

| Pair | Mean ELF where the density is least |
| --- | --- |
| Au–Au | 0.24 |
| Au–Br | 0.23 |
| Sm–Br | 0.14 |
| Sm–Au | 0.06 |
| Sm–Sm | 0.06 |

Its maxima above 0.6 that lie over 0.45 Å from every nucleus mark bonding pairs, lone pairs, or the closed outer shell of an anion or a cation. One this close to a heavy atom can lie inside its core. In a void with almost no density the function is unreliable. Those over 0.5 Å beyond the nearest atom's covalent radius aren't listed. This is the highest beside each site.

| Nearest site | ELF | Fractional position | Distance (Å) | Next nearest | Its distance (Å) |
| --- | --- | --- | --- | --- | --- |
| Br3 | 0.92 | 0.833 0.040 0.473 | 0.78 | Au1 | 3.00 |
| Br4 | 0.91 | 0.000 0.660 0.286 | 0.84 | Br11 | 2.87 |
| Br10 | 0.91 | 0.854 0.640 0.830 | 0.79 | Br11 | 3.15 |
| Br1 | 0.91 | 0.188 0.320 0.000 | 0.83 | Sm1 | 3.40 |
| Br8 | 0.91 | 0.833 0.100 0.821 | 0.78 | Br9 | 3.17 |
| Br2 | 0.91 | 0.812 0.160 0.000 | 0.79 | Sm1 | 3.39 |
| Br7 | 0.90 | 0.708 0.760 0.330 | 0.78 | Br4 | 2.92 |
| Br9 | 0.90 | 0.146 0.020 0.857 | 0.82 | Br8 | 3.28 |
| Br6 | 0.90 | 0.271 0.720 0.679 | 0.79 | Br5 | 2.98 |
| Br11 | 0.90 | 0.167 0.540 0.866 | 0.83 | Sm1 | 3.24 |
| Br5 | 0.90 | 0.000 0.160 0.375 | 0.85 | Br6 | 3.11 |
| Sm1 | 0.86 | 0.542 0.160 0.089 | 0.69 | Br2 | 2.38 |
| Sm2 | 0.85 | 0.479 0.600 0.089 | 0.75 | Br1 | 2.43 |
| Sm4 | 0.85 | 0.312 0.440 0.312 | 0.72 | Br10 | 2.23 |
| Sm3 | 0.85 | 0.354 0.960 0.330 | 0.64 | Br8 | 2.40 |
| Au3 | 0.64 | 0.979 0.460 0.545 | 0.50 | Au3 | 2.23 |
| Au2 | 0.64 | 0.625 0.400 0.491 | 0.53 | Au1 | 2.33 |
| Au1 | 0.64 | 0.271 0.260 0.509 | 0.50 | Br3 | 2.40 |

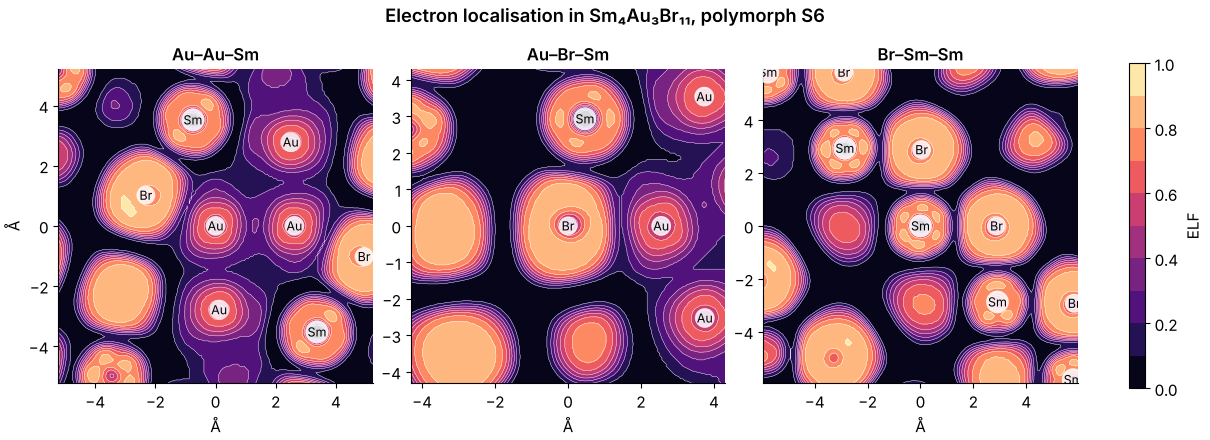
The electron localisation function of the valence electrons in planes through Au–Au–Sm, Au–Br–Sm and Br–Sm–Sm. Atoms within 0.35 Å of a plane are labelled, and values inside their cores mean nothing. Any specks or ragged edges where the density is low are numerical noise.

VASP averages an electron's electrostatic energy in the smooth density over a small sphere round each nucleus. Between atoms of one element, a lower energy tends to bind the core electrons more tightly. It isn't a core level, which also feels exchange and correlation, and the true shape of the atom's own shells inside its sphere. So calculated core levels can split by more or less. These are VASP's values in eV, with the atoms in order of atomic number.

```
 average (electrostatic) potential at core
       1 -67.1159       2 -67.2954       3 -68.4805       4 -68.4807       5 -68.2829
       6 -68.2826       7 -67.6662       8 -67.6665       9 -67.8793      10 -67.8797
      11 -67.7495      12 -67.7491      13 -67.3019      14 -66.8532      15 -67.4533
      16 -66.9255      17 -67.1166      18 -67.2952      19 -67.4538      20 -66.9249
      21 -67.3008      22 -66.8531      23 -97.5500      24 -97.5476      25 -97.5057
      26 -97.5083      27 -97.3025      28 -97.3575      29 -97.3593      30 -97.3032
      31 -96.9460      32 -97.1832      33 -96.8198      34 -96.9459      35 -97.1832
      36 -96.8198
```

| Site | Energy at the core (eV) | Below the element's mean (eV) | Madelung potential of the Bader charges (V) | Of the nominal charges (V) |
| --- | --- | --- | --- | --- |
| Sm1 | -97.549 | +0.12 | -12.85 | -25.10 |
| Sm2 | -97.507 | +0.08 | -12.82 | -24.74 |
| Sm3 | -97.303 | -0.13 | -10.41 | -5.24 |
| Sm4 | -97.358 | -0.07 | -9.70 | -1.69 |
| Au1 | -96.946 | -0.04 | +3.06 | +15.93 |
| Au2 | -97.183 | +0.20 | +3.42 | +17.44 |
| Au3 | -96.820 | -0.16 | -0.53 | +12.64 |
| Br1 | -67.116 | -0.43 | +5.17 | -5.39 |
| Br2 | -67.295 | -0.25 | +5.35 | -5.14 |
| Br3 | -68.481 | +0.93 | +5.25 | +23.56 |
| Br4 | -68.283 | +0.74 | +4.04 | +13.00 |
| Br5 | -67.666 | +0.12 | +5.22 | +15.10 |
| Br6 | -67.880 | +0.33 | +5.92 | +13.79 |
| Br7 | -67.749 | +0.20 | +6.42 | +12.04 |
| Br8 | -67.301 | -0.24 | +5.65 | +1.19 |
| Br9 | -66.853 | -0.69 | +4.01 | -2.54 |
| Br10 | -67.454 | -0.09 | +5.79 | +1.41 |
| Br11 | -66.925 | -0.62 | +4.13 | -2.12 |

The Madelung potentials are Ewald sums over point charges at the other nuclei. A higher one binds electrons more tightly, but it leaves out the atom's own charge and the shapes of its neighbours, so it need not follow small shifts. Their energy, E = ½ Σ qV, is -3.32 eV per atom with the Bader charges and -3.68 with the nominal ones.
